# Inelastic neutron scattering: Rb3SrCaCdCl9, polymorph F4

The nominal charges in Rb3SrCaCdCl9 are Rb +1, Sr +2, Ca +2, Cd +2 and Cl -1.

The phonons here are calculated in the learned interatomic potential that was used for the structure search.

A neutron that creates a phonon loses that phonon's energy, so the scattering at each momentum transfer Q maps the spectrum. For one mode of angular frequency ω and eigenvector e, the strength is |Σ b·exp(−Q·U·Q/2)·(Q·e)/√m|²·(n + 1)·ħ/(2ω). Σ runs over the primitive cell's N atoms, b is the natural element's coherent scattering length in pymatgen's table, U the atom's mean square displacement, m its mass and n the mode's occupation. The dynamical matrix is taken at Q with the atoms' positions in its phases, so e already holds the phase factor through which the atoms interfere. S(Q, E) is the sum of the strengths in an energy bin, averaged over the directions of Q, and divided by N and by the bin's width. Modes under 0.1 THz are left out.

Polymorph F4 is an ensemble of orderings. This covers ordering F4-1518 (P1, 60 atoms) and ordering F4-916 (P1, 60 atoms), which stand for 21% and 17% of its weight at 300 K, each for itself and for any uncalculated orderings that are assigned to it.

## Ordering F4-1518

The phonons are the learned potential's, from a supercell of 1260 atoms. In each of 40 shells of Q, 0.25 1/Å thick, 100 vectors were drawn at random. The table gives S(Q, E) in thousandths of fm² per meV and atom, averaged over ranges of Q in 1/Å. Empty rows are skipped. Below the optical modes the scattering comes from few of the vectors, and is the least sure. Warming fills the low modes, but its thermal factor also weakens every one-phonon line, so the warm spectrum can lie under the cold one at high energies.

| Energy (meV) | 20 K, Q 0 to 2 | 20 K, Q 2 to 4 | 20 K, Q 4 to 6 | 20 K, Q 6 to 8 | 20 K, Q 8 to 10 | 300 K, Q 2 to 10 |
| --- | --- | --- | --- | --- | --- | --- |
| 0.0 to 1.0 | 30.4 | 267.7 | 648.9 | 763.3 | 1194.1 | 1257.1 |
| 1.0 to 2.0 | 30.0 | 285.5 | 621.3 | 951.0 | 1220.5 | 1042.2 |
| 2.0 to 3.0 | 35.5 | 321.0 | 758.3 | 1175.5 | 1507.0 | 1151.7 |
| 3.0 to 4.0 | 27.8 | 281.3 | 672.0 | 1108.3 | 1474.0 | 925.9 |
| 4.0 to 5.0 | 27.2 | 255.1 | 598.9 | 964.0 | 1318.6 | 736.4 |
| 5.0 to 6.0 | 25.4 | 220.3 | 513.4 | 849.6 | 1128.7 | 576.0 |
| 6.0 to 7.0 | 22.0 | 176.4 | 412.1 | 679.9 | 915.8 | 415.8 |
| 7.0 to 8.0 | 25.0 | 186.0 | 435.7 | 725.0 | 920.6 | 381.3 |
| 8.0 to 9.0 | 23.8 | 173.3 | 415.0 | 677.6 | 878.1 | 312.4 |
| 9.0 to 10.0 | 24.8 | 179.0 | 407.6 | 670.0 | 864.3 | 274.3 |
| 10.0 to 11.0 | 20.9 | 143.4 | 344.1 | 567.7 | 732.3 | 225.5 |
| 11.0 to 12.0 | 20.3 | 141.5 | 340.2 | 585.6 | 755.9 | 229.9 |
| 12.0 to 13.0 | 20.2 | 146.0 | 363.8 | 575.6 | 756.4 | 225.9 |
| 13.0 to 14.0 | 21.0 | 140.7 | 344.2 | 576.0 | 766.2 | 216.9 |
| 14.0 to 15.0 | 18.4 | 111.9 | 285.8 | 469.5 | 629.5 | 165.8 |
| 15.0 to 16.0 | 15.6 | 89.8 | 234.2 | 369.5 | 494.5 | 123.1 |
| 16.0 to 17.0 | 13.2 | 79.8 | 197.9 | 324.3 | 440.1 | 112.2 |
| 17.0 to 18.0 | 6.1 | 43.1 | 109.8 | 182.3 | 249.0 | 67.4 |
| 18.0 to 19.0 | 4.1 | 30.5 | 79.1 | 132.6 | 183.0 | 52.3 |
| 19.0 to 20.0 | 2.2 | 19.3 | 46.4 | 83.7 | 112.7 | 34.1 |
| 20.0 to 21.0 | 2.7 | 20.8 | 57.6 | 91.0 | 137.3 | 39.8 |
| 21.0 to 22.0 | 2.5 | 19.6 | 53.5 | 84.3 | 121.2 | 36.5 |
| 22.0 to 23.0 | 2.9 | 19.1 | 47.4 | 76.8 | 113.6 | 32.0 |
| 23.0 to 24.0 | 3.1 | 23.3 | 54.3 | 95.5 | 133.9 | 38.3 |
| 24.0 to 25.0 | 2.3 | 16.1 | 38.9 | 67.6 | 93.8 | 26.1 |
| 25.0 to 26.0 | 3.5 | 22.8 | 55.1 | 99.7 | 134.8 | 36.0 |
| 26.0 to 27.0 | 2.9 | 16.7 | 41.9 | 69.4 | 96.1 | 25.3 |
| 27.0 to 28.0 | 1.3 | 6.9 | 16.9 | 31.9 | 41.4 | 11.5 |
| 28.0 to 29.0 | 3.4 | 18.8 | 46.3 | 83.1 | 115.8 | 29.0 |
| 29.0 to 30.0 | 4.1 | 22.9 | 56.4 | 97.7 | 136.0 | 33.8 |
| 30.0 to 31.0 | 4.7 | 23.5 | 55.2 | 101.8 | 140.6 | 33.1 |
| 31.0 to 32.0 | 4.9 | 23.8 | 59.0 | 104.1 | 141.5 | 34.0 |
| 32.0 to 33.0 | 4.1 | 19.0 | 47.6 | 85.9 | 119.3 | 27.8 |
| 33.0 to 34.0 | 3.8 | 19.7 | 50.8 | 90.3 | 122.8 | 28.3 |
| 34.0 to 35.0 | 3.6 | 17.9 | 44.2 | 74.8 | 108.4 | 23.0 |
| 35.0 to 36.0 | 3.7 | 18.6 | 49.2 | 78.0 | 111.3 | 25.7 |
| 36.0 to 37.0 | 2.5 | 12.3 | 30.7 | 56.5 | 81.0 | 17.6 |
| 37.0 to 38.0 | 0.9 | 4.6 | 11.1 | 19.2 | 30.6 | 6.7 |
| 38.0 to 39.0 | 0.2 | 0.7 | 1.8 | 3.3 | 5.4 | 1.2 |

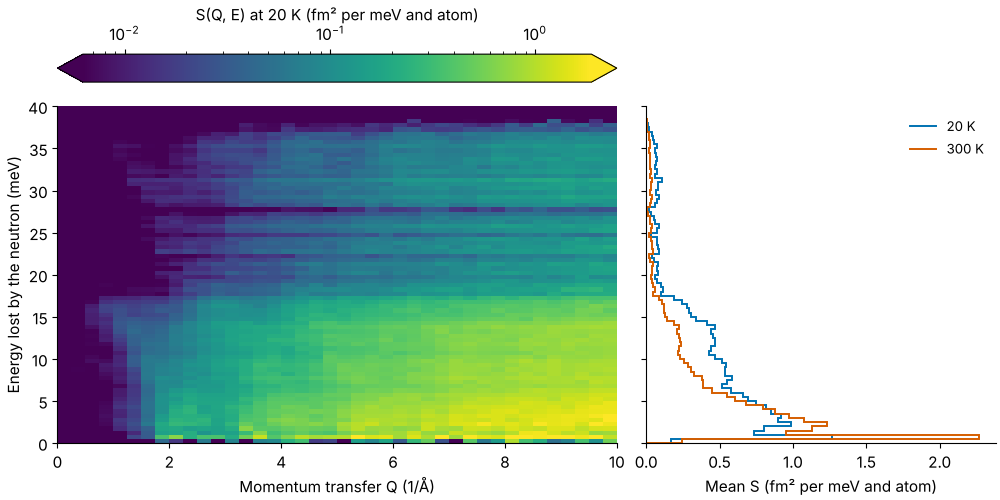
The coherent one-phonon scattering by a powder of ordering F4-1518 at 20 K (left, on a logarithmic scale), and its mean over Q from 2 to 10 1/Å at two temperatures (right). The speckle comes from sampling 100 vectors in each shell of Q.

These are the peaks of the mean spectrum at 20 K. A peak is a bin, 0.50 meV wide, that stands over three combined standard errors above the dip between it and any higher one. The search starts after the first bin that lies wholly above 0.1 THz, and at most the ten highest are listed. The spectrum is highest at 0.8 meV, with S = 1.2674 ±0.1109, but that bin doesn't pass this test, so the table omits it.

| Energy (meV) | THz | S (fm² per meV and atom) | Standard error of S over ten batches of directions |
| --- | --- | --- | --- |
| 2.3 | 0.54 | 0.9838 | ±0.0165 |
| 7.8 | 1.87 | 0.5851 | ±0.0081 |
| 11.8 | 2.84 | 0.4695 | ±0.0055 |
| 13.8 | 3.33 | 0.4717 | ±0.0057 |
| 18.3 | 4.41 | 0.1145 | ±0.0023 |
| 21.3 | 5.14 | 0.0832 | ±0.0018 |
| 22.8 | 5.50 | 0.0857 | ±0.0020 |
| 25.8 | 6.23 | 0.0854 | ±0.0017 |
| 29.3 | 7.07 | 0.0892 | ±0.0019 |
| 31.3 | 7.56 | 0.1067 | ±0.0017 |

## Ordering F4-916

The phonons are the learned potential's, from a supercell of 1260 atoms. In each of 40 shells of Q, 0.25 1/Å thick, 100 vectors were drawn at random. The table gives S(Q, E) in thousandths of fm² per meV and atom, averaged over ranges of Q in 1/Å. Empty rows are skipped. Below the optical modes the scattering comes from few of the vectors, and is the least sure. Warming fills the low modes, but its thermal factor also weakens every one-phonon line, so the warm spectrum can lie under the cold one at high energies.

| Energy (meV) | 20 K, Q 0 to 2 | 20 K, Q 2 to 4 | 20 K, Q 4 to 6 | 20 K, Q 6 to 8 | 20 K, Q 8 to 10 | 300 K, Q 2 to 10 |
| --- | --- | --- | --- | --- | --- | --- |
| 0.0 to 1.0 | 56.5 | 229.9 | 616.6 | 921.4 | 1496.1 | 1158.8 |
| 1.0 to 2.0 | 36.0 | 328.4 | 726.8 | 1032.5 | 1338.3 | 1202.5 |
| 2.0 to 3.1 | 33.3 | 268.0 | 643.8 | 1048.1 | 1278.4 | 941.3 |
| 3.1 to 4.1 | 31.5 | 302.5 | 719.2 | 1194.4 | 1623.4 | 972.9 |
| 4.1 to 5.1 | 27.9 | 256.3 | 591.6 | 961.1 | 1335.6 | 706.6 |
| 5.1 to 6.1 | 26.0 | 231.4 | 528.0 | 864.6 | 1146.1 | 573.2 |
| 6.1 to 7.1 | 23.6 | 184.1 | 428.9 | 715.2 | 938.3 | 422.1 |
| 7.1 to 8.1 | 26.6 | 202.4 | 457.8 | 755.8 | 977.6 | 366.0 |
| 8.1 to 9.2 | 25.1 | 175.9 | 427.0 | 681.0 | 868.5 | 287.5 |
| 9.2 to 10.2 | 23.8 | 165.2 | 377.4 | 635.8 | 815.0 | 251.2 |
| 10.2 to 11.2 | 19.7 | 140.4 | 336.5 | 572.9 | 738.9 | 228.8 |
| 11.2 to 12.2 | 20.2 | 143.3 | 352.2 | 580.6 | 756.2 | 227.2 |
| 12.2 to 13.2 | 21.2 | 149.6 | 371.6 | 610.4 | 811.3 | 224.4 |
| 13.2 to 14.2 | 17.3 | 112.0 | 279.4 | 475.1 | 612.3 | 157.1 |
| 14.2 to 15.3 | 17.9 | 108.9 | 279.0 | 441.4 | 577.8 | 144.8 |
| 15.3 to 16.3 | 17.5 | 101.8 | 255.9 | 405.8 | 550.6 | 133.5 |
| 16.3 to 17.3 | 8.6 | 56.9 | 134.3 | 234.3 | 312.7 | 82.4 |
| 17.3 to 18.3 | 3.6 | 28.2 | 75.4 | 124.5 | 169.6 | 46.6 |
| 18.3 to 19.3 | 3.0 | 22.1 | 62.6 | 94.0 | 138.4 | 38.3 |
| 19.3 to 20.4 | 3.7 | 25.9 | 68.3 | 112.6 | 159.1 | 45.7 |
| 20.4 to 21.4 | 2.8 | 22.4 | 60.2 | 100.3 | 143.4 | 41.3 |
| 21.4 to 22.4 | 2.7 | 20.2 | 52.2 | 87.6 | 124.8 | 36.0 |
| 22.4 to 23.4 | 3.1 | 22.0 | 52.3 | 90.2 | 127.1 | 35.9 |
| 23.4 to 24.4 | 2.6 | 16.6 | 43.8 | 74.5 | 104.9 | 28.7 |
| 24.4 to 25.4 | 3.4 | 19.6 | 51.1 | 82.5 | 116.6 | 32.9 |
| 25.4 to 26.5 | 2.9 | 18.3 | 44.3 | 73.2 | 100.5 | 27.6 |
| 26.5 to 27.5 | 2.1 | 11.0 | 28.6 | 46.5 | 65.1 | 16.8 |
| 27.5 to 28.5 | 2.7 | 15.8 | 37.6 | 71.1 | 95.5 | 23.1 |
| 28.5 to 29.5 | 5.4 | 28.6 | 71.6 | 128.2 | 176.3 | 43.2 |
| 29.5 to 30.5 | 4.0 | 24.0 | 56.2 | 102.1 | 143.8 | 34.4 |
| 30.5 to 31.5 | 4.0 | 22.0 | 51.3 | 92.2 | 132.1 | 31.0 |
| 31.5 to 32.6 | 3.1 | 15.4 | 36.4 | 65.2 | 88.0 | 21.4 |
| 32.6 to 33.6 | 3.4 | 17.2 | 44.9 | 76.7 | 102.6 | 23.4 |
| 33.6 to 34.6 | 2.8 | 14.5 | 36.9 | 61.1 | 88.8 | 18.9 |
| 34.6 to 35.6 | 3.6 | 17.7 | 44.8 | 76.1 | 106.4 | 23.4 |
| 35.6 to 36.6 | 3.4 | 16.2 | 43.0 | 70.7 | 101.6 | 23.3 |
| 36.6 to 37.7 | 2.4 | 10.1 | 25.8 | 47.9 | 68.4 | 14.7 |
| 37.7 to 38.7 | 0.8 | 3.5 | 8.5 | 15.7 | 23.3 | 5.1 |
| 38.7 to 39.7 | 0.2 | 1.2 | 2.7 | 4.2 | 7.8 | 1.4 |

These are the peaks of the mean spectrum at 20 K. A peak is a bin, 0.51 meV wide, that stands over three combined standard errors above the dip between it and any higher one. The search starts after the first bin that lies wholly above 0.1 THz, and at most the ten highest are listed. The spectrum is highest at 0.8 meV, with S = 1.3569 ±0.0843, but that bin doesn't pass this test, so the table omits it.

| Energy (meV) | THz | S (fm² per meV and atom) | Standard error of S over ten batches of directions |
| --- | --- | --- | --- |
| 3.3 | 0.80 | 1.0008 | ±0.0145 |
| 7.4 | 1.78 | 0.6085 | ±0.0076 |
| 10.9 | 2.65 | 0.4821 | ±0.0026 |
| 12.5 | 3.01 | 0.5003 | ±0.0052 |
| 14.5 | 3.51 | 0.3675 | ±0.0043 |
| 15.5 | 3.75 | 0.3663 | ±0.0035 |
| 20.1 | 4.86 | 0.0986 | ±0.0036 |
| 24.2 | 5.84 | 0.0829 | ±0.0011 |
| 29.3 | 7.07 | 0.1191 | ±0.0021 |
| 30.3 | 7.32 | 0.1013 | ±0.0022 |

## Limits

As a test, six supercells were drawn from the harmonic phonons' own distribution of displacements, with zero-point motion. This is the rms force that the harmonic constants miss in them, as a share of the whole, at the first of 100, 300 and 600 K where it passes 40%. The test's supercell is smaller than the phonons', and has harmonic constants of its own. A large share need not shift an element's mean frequency much.

| T (K) | All atoms of ordering F4-1518 | Cl | Ca | Rb | Sr | Cd |
| --- | --- | --- | --- | --- | --- | --- |
| 100 | 38% | 36% | 21% | 68% | 22% | 24% |
| 300 | 55% | 54% | 29% | 74% | 34% | 45% |

| T (K) | All atoms of ordering F4-916 | Cl | Ca | Rb | Sr | Cd |
| --- | --- | --- | --- | --- | --- | --- |
| 100 | 30% | 29% | 20% | 56% | 19% | 27% |
| 300 | 85% | 85% | 30% | 96% | 34% | 38% |

Ordering F4-294 gives no value. In the learned potential 0.39% of its harmonic modes are imaginary beyond 0.3i THz, down to 0.65i THz, in a supercell of 1260 atoms. Most of those modes are interpolated between the supercell's own wave vectors. At q = (0, 1/2, 0) in the conventional cell's reciprocal axes, interpolation gives 0.68i THz, and a supercell that holds that wave vector gives 0.69i THz. So the structure may distort when cold. Values that start from harmonic phonons are given only where that share is at most 0.3%. Thermal motion may still hold the structure, which only dynamics can show. Ordering F4-1 gives no value. In the learned potential 0.38% of its harmonic modes are imaginary beyond 0.3i THz, down to 0.65i THz, in a supercell of 1260 atoms. Most of those modes are interpolated between the supercell's own wave vectors. At q = (0, 1/2, 0) in the conventional cell's reciprocal axes, interpolation gives 0.67i THz, and a supercell that holds that wave vector gives 0.69i THz. So the structure may distort when cold. Values that start from harmonic phonons are given only where that share is at most 0.3%. Thermal motion may still hold the structure, which only dynamics can show. The bars cover the sampling alone. Incoherent scattering, absorption, scattering by several phonons and the modes' widths are left out, as is which Q and E an instrument can reach. With the force constants interpolated between the supercell's own wave vectors, ordering F4-1518 has imaginary modes down to 0.46i THz, which are left out of any sum that meets them. At q = (0, 1/2, 0) in the conventional cell's reciprocal axes, interpolation gives 0.46i THz, and a supercell that holds that wave vector gives 0.48i THz. So the structure may distort when cold, and values that hang on the lowest modes are unsure. For these phonons DFT's structure of ordering F4-916 was relaxed afresh in the learned potential, which changed it by −1.0% in volume and up to 0.45 Å in an atom's place. The phonons are those of the result, which can differ from the search's structure too. With the force constants interpolated between the supercell's own wave vectors, ordering F4-916 has imaginary modes down to 0.51i THz, which are left out of any sum that meets them. At q = (0, 1/2, 0) in the conventional cell's reciprocal axes, interpolation gives 0.51i THz, and a supercell that holds that wave vector gives 0.52i THz. So the structure may distort when cold, and values that hang on the lowest modes are unsure. In ordering F4-1518 55% of the rms force at 300 K isn't harmonic, so its values at that temperature and above are rough. For Rb in ordering F4-1518 68% of the rms force isn't harmonic at 100 K, so that element's motion is rough from there. In ordering F4-916 85% of the rms force at 300 K isn't harmonic, so its values at that temperature and above are rough. For Rb in ordering F4-916 56% of the rms force isn't harmonic at 100 K, so that element's motion is rough from there. No separate long-range electric term is added to the phonons, so the splitting of longitudinal from transverse optical modes is missing at Γ and rough near it. Neutrons are strongly absorbed by natural Cd, and that absorption is left out. The scattering length of Cd is complex and depends on energy, and one real number is used for it.
